# The vibrations of GdMnSbO5

The nominal charges in GdMnSbO5 are Gd +3, Mn +2, Sb +5 and O -2. These are the harmonic vibrations of its low states, in a learned interatomic potential.

## S1, at 0.0 meV/atom

Harmonic phonons, in a supercell of 128 atoms: the mean frequency is 10.56 THz and the highest 21.14 THz.
At the few wave vectors tested for instability, no mode lies below 0.3i THz.
The zero-point energy is 65.5 meV/atom. The vibrational free energy is 38.5 meV/atom at 300 K and -169.8 at 900 K, with entropies of 2.34 and 5.29 k per atom.

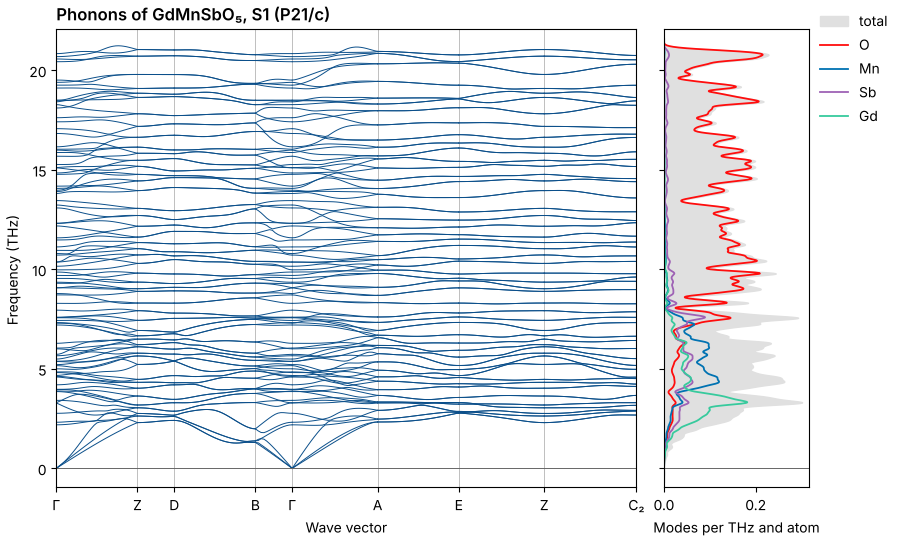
The phonon dispersion of S1, the lowest state, and its density of states by element, from finite displacements in a supercell of 1024 atoms in the learned potential, with no splitting of longitudinal and transverse optical modes at Γ. No branch is imaginary. The top tenth of the frequency range, which ends near 21.2 THz, is 94% O by kinetic energy, and the lowest 15% of the modes are 50% Gd, 21% Sb and 18% Mn.

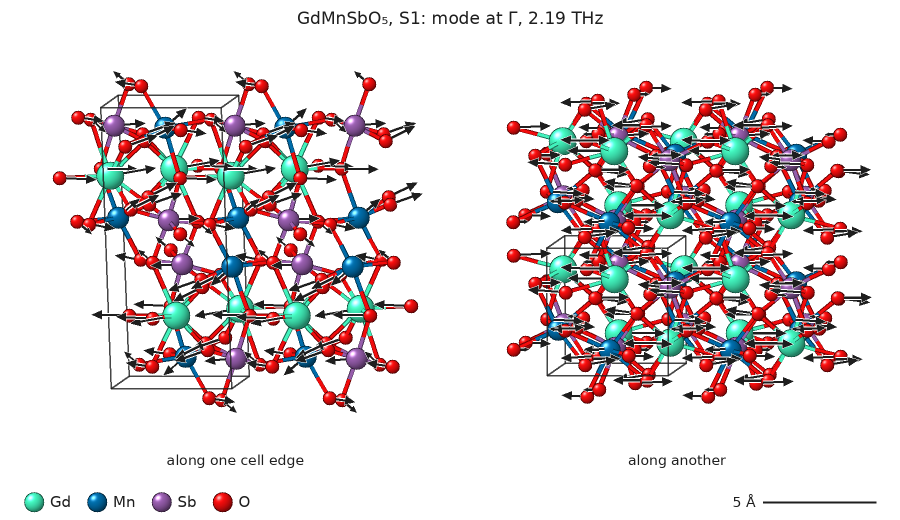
The lowest optical mode at Γ, in S1: 2.19 THz (73 cm⁻¹). By kinetic energy it is 59% Gd, 18% Sb and 16% O. The arrows give the atoms' displacements, much enlarged and seen along two edges of the cell. Those under 15% of the largest are left out.

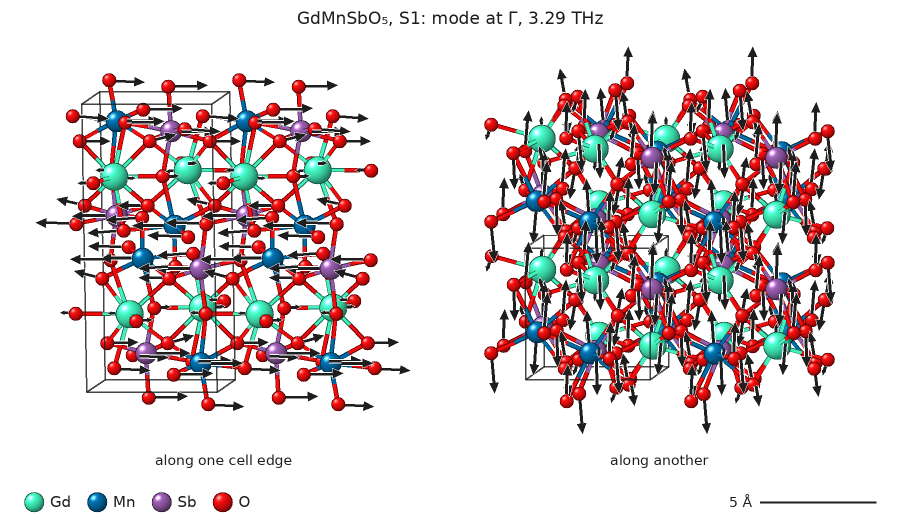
The mode at Γ in which Sb carries most of the motion, in S1: 3.29 THz (110 cm⁻¹). By kinetic energy it is 54% Sb, 22% Mn and 20% O. The arrows give the atoms' displacements, much enlarged and seen along two edges of the cell. Those under 15% of the largest are left out.

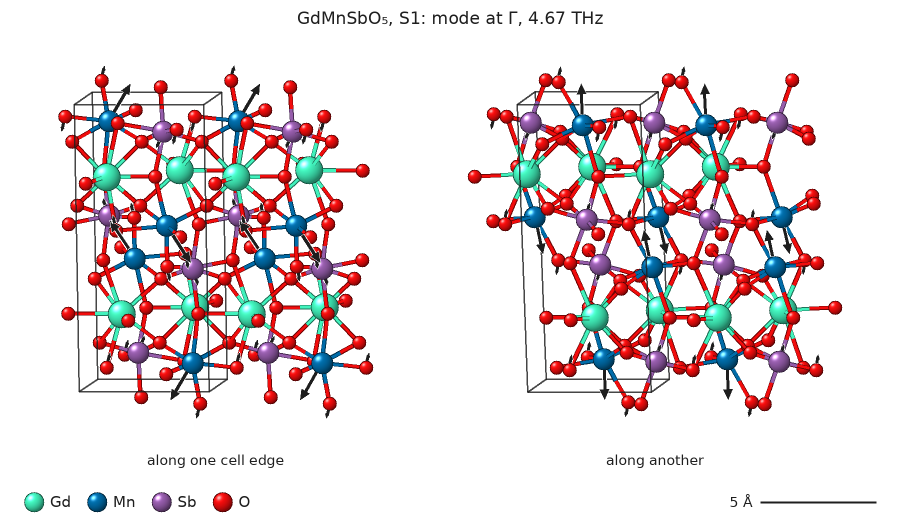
The mode at Γ in which Mn carries most of the motion, in S1: 4.67 THz (156 cm⁻¹). By kinetic energy it is 85% Mn. The arrows give the atoms' displacements, much enlarged and seen along two edges of the cell. Those under 15% of the largest are left out.

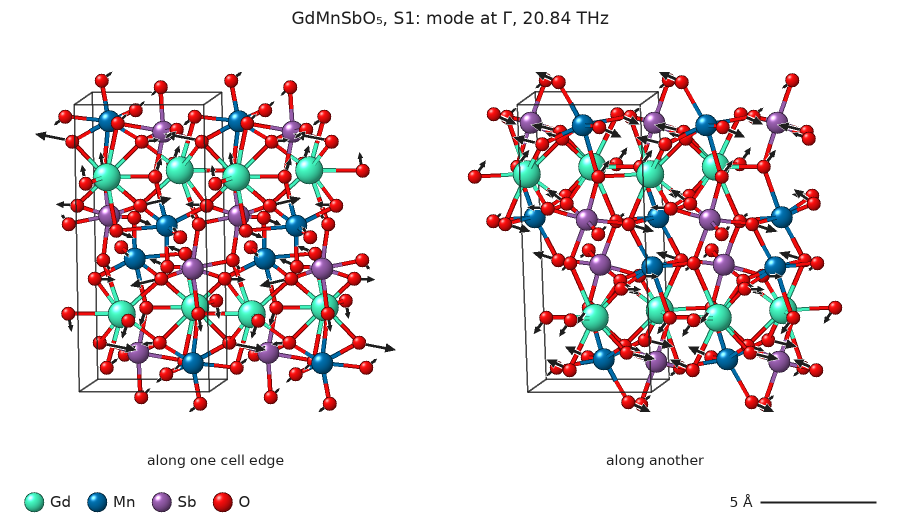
The highest mode at Γ, in S1: 20.84 THz (695 cm⁻¹). By kinetic energy it is 97% O. The arrows give the atoms' displacements, much enlarged and seen along two edges of the cell. Those under 15% of the largest are left out.

## S2, at +0.4 meV/atom

Harmonic phonons, in a supercell of 64 atoms: the mean frequency is 10.53 THz and the highest 22.29 THz.
At the few wave vectors tested for instability, no mode lies below 0.3i THz.
The zero-point energy is 65.4 meV/atom. The vibrational free energy is 37.2 meV/atom at 300 K and -174.2 at 900 K, with entropies of 2.40 and 5.35 k per atom.

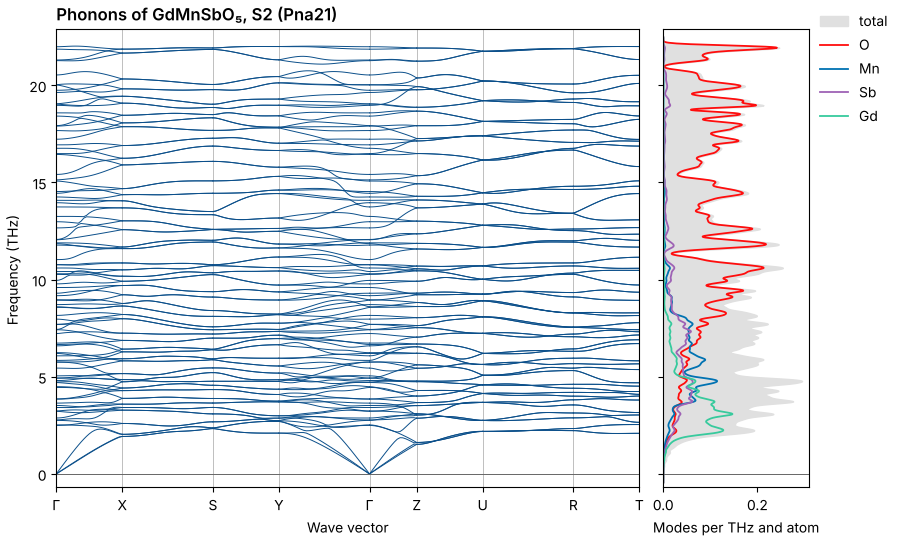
The phonon dispersion of S2, at +0.4 meV/atom, and its density of states by element, from finite displacements in a supercell of 1024 atoms in the learned potential, with no splitting of longitudinal and transverse optical modes at Γ. No branch is imaginary. The top tenth of the frequency range, which ends near 22.0 THz, is 96% O by kinetic energy, and the lowest 15% of the modes are 54% Gd and 18% Sb.

## S3, at +1.7 meV/atom

Harmonic phonons, in a supercell of 64 atoms: the mean frequency is 10.47 THz and the highest 22.03 THz.
At the few wave vectors tested for instability, no mode lies below 0.3i THz.
The zero-point energy is 64.9 meV/atom. The vibrational free energy is 36.5 meV/atom at 300 K and -176.0 at 900 K, with entropies of 2.42 and 5.37 k per atom.

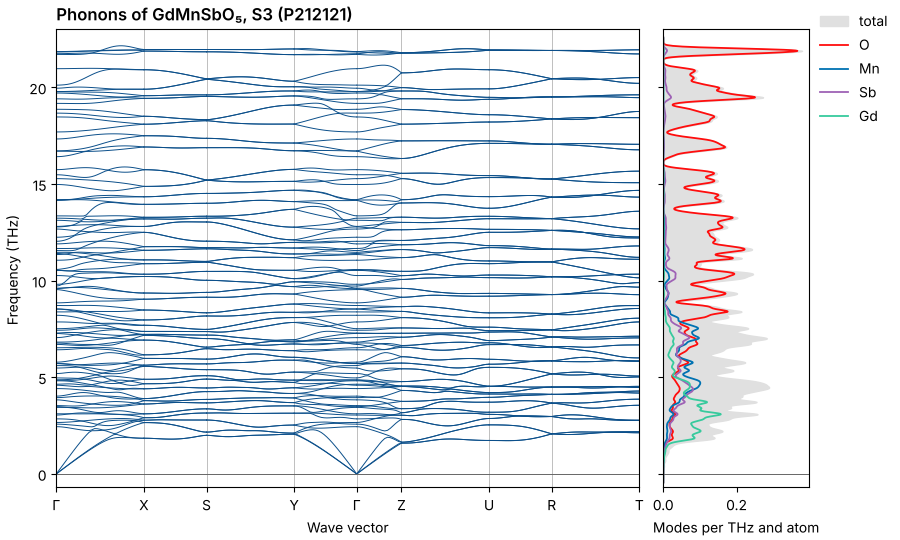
The phonon dispersion of S3, at +1.7 meV/atom, and its density of states by element, from finite displacements in a supercell of 1024 atoms in the learned potential, with no splitting of longitudinal and transverse optical modes at Γ. No branch is imaginary. The top tenth of the frequency range, which ends near 22.1 THz, is 95% O by kinetic energy, and the lowest 15% of the modes are 54% Gd and 19% Sb.
